# The melt: density, structure, diffusion and viscosity: Lu6GeAu, polymorph F1

Lu6GeAu is treated as an alloy, with no charges.

Classical molecular dynamics of the melt in a learned interatomic potential, with diffusion from mean squared displacements and viscosity from the Green–Kubo relation. A melt has no memory of a polymorph, so this holds for the composition. The box holds 256 atoms for 82 ps, so the melt cannot part into two liquids or lose a gas as a real one might, and diffusion in so small a box is somewhat too slow. The nuclei are classical, and the potential has no explicit electrons.

A box of 256 atoms was melted at 2428 K and drawn out into a cube. Copies were run at 1.05, 1.2 and 1.35 times 1720 K, from which a slab of polymorph F1 showed signs of melting beside its melt in the runs on the crystal. The melting point may lie well below that. Each settled for 12 ps and was measured for 20 ps at zero pressure, and then ran for 50 ps at its mean volume with a weak thermostat. The time step was 3 fs.

A run is left out if it swelled to over 2.5 times the volume of the crystal at rest, as when something boils off, or if its volume drifted steadily by over 6% from the first three tenths of the measured stretch to the last three. So is any run hotter than one that swelled.

| T (K) | Volume over the crystal's | Drift (%) | Kept |
| --- | --- | --- | --- |
| 1810 | 1.09 ± 0.01 | -0.1 | yes |
| 2060 | 1.11 ± 0.01 | -0.7 | yes |
| 2320 | 1.12 ± 0.01 | 0.1 | yes |

## Density and heat capacity

The enthalpy is measured from the crystal at rest, whose volume is 25.71 Å³ per atom. Errors are from five blocks, and are doubled, since a melt's blocks are correlated. The density is 1.66054 × 164.925/V, where 164.925 is the mean atomic mass.

| T set (K) | T found (K) | Enthalpy (meV/atom) | V (Å³/atom) | Density (g/cm³) |
| --- | --- | --- | --- | --- |
| 1810 | 1808 | 653.2 ± 19.1 | 27.99 ± 0.12 | 9.786 ± 0.043 |
| 2060 | 2094 | 756.4 ± 11.5 | 28.52 ± 0.14 | 9.604 ± 0.046 |
| 2320 | 2337 | 839.7 ± 11.3 | 28.91 ± 0.03 | 9.474 ± 0.009 |

A melt that is still settling, or boiling, shows a drift. These are successive tenths of each measured stretch, as the enthalpy and V.

| Tenth | 1810 K | 2060 K | 2320 K |
| --- | --- | --- | --- |
| 1 | 645.8, 27.88 | 745.3, 28.68 | 829.4, 28.88 |
| 2 | 659.7, 27.94 | 791.0, 28.67 | 857.3, 28.94 |
| 3 | 673.9, 28.10 | 772.5, 28.62 | 829.7, 28.91 |
| 4 | 670.6, 28.31 | 766.5, 28.66 | 810.4, 28.82 |
| 5 | 657.3, 27.95 | 738.4, 28.30 | 825.7, 28.85 |
| 6 | 653.5, 27.88 | 742.6, 28.46 | 858.9, 29.05 |
| 7 | 624.8, 27.92 | 753.9, 28.37 | 864.9, 28.82 |
| 8 | 611.0, 27.81 | 760.8, 28.30 | 845.0, 28.98 |
| 9 | 668.0, 28.03 | 747.3, 28.48 | 828.8, 28.88 |
| 10 | 667.1, 28.03 | 745.7, 28.62 | 846.8, 28.94 |

A straight line's slope is Σ (T − T̄) y / Σ (T − T̄)², with the temperatures found, and its error is from the points' errors or their scatter, whichever is larger. With y = ln V the expansion is 8.61/140229 = 61 ± 9 × 10⁻⁶/K, and with y the enthalpy the heat capacity is 49475/140229 = 0.3528 meV/K per atom, or 4.09 ± 0.49 k.

## Structure

g(r) is the density of one element's atoms at a distance r from another's, over their mean density. It was gathered in steps of 0.05 Å, and is printed in steps of 0.1 Å from the first that isn't empty.

At 1810 K:

| r (Å) | Ge–Ge | Ge–Lu | Ge–Au | Lu–Lu | Lu–Au | Au–Au |
| --- | --- | --- | --- | --- | --- | --- |
| 2.35 | 0.09 | 0.02 | 0.07 | 0 | 0.02 | 0 |
| 2.45 | 0.12 | 0.15 | 0.12 | 0 | 0.19 | 0.01 |
| 2.55 | 0.13 | 0.69 | 0.38 | 0 | 0.80 | 0.12 |
| 2.65 | 0.21 | 1.84 | 0.37 | 0.02 | 1.87 | 0.23 |
| 2.75 | 0.14 | 2.93 | 0.49 | 0.08 | 2.91 | 0.40 |
| 2.85 | 0.19 | 3.64 | 0.51 | 0.25 | 3.41 | 0.58 |
| 2.95 | 0.22 | 3.63 | 0.46 | 0.59 | 3.33 | 0.66 |
| 3.05 | 0.20 | 3.22 | 0.40 | 1.09 | 2.91 | 0.73 |
| 3.15 | 0.20 | 2.57 | 0.45 | 1.67 | 2.34 | 0.62 |
| 3.25 | 0.19 | 2.00 | 0.42 | 2.15 | 1.82 | 0.66 |
| 3.35 | 0.28 | 1.51 | 0.49 | 2.45 | 1.46 | 0.74 |
| 3.45 | 0.27 | 1.09 | 0.42 | 2.49 | 1.17 | 0.70 |
| 3.55 | 0.44 | 0.87 | 0.48 | 2.32 | 0.93 | 0.63 |
| 3.65 | 0.55 | 0.68 | 0.47 | 2.06 | 0.76 | 0.61 |
| 3.75 | 0.59 | 0.57 | 0.52 | 1.76 | 0.68 | 0.70 |
| 3.85 | 0.81 | 0.51 | 0.73 | 1.52 | 0.55 | 0.90 |
| 3.95 | 0.96 | 0.45 | 0.83 | 1.24 | 0.51 | 0.77 |
| 4.05 | 1.05 | 0.40 | 0.92 | 1.04 | 0.51 | 0.86 |
| 4.15 | 1.22 | 0.38 | 1.15 | 0.87 | 0.48 | 1.02 |
| 4.25 | 1.50 | 0.39 | 1.29 | 0.74 | 0.49 | 1.08 |
| 4.35 | 1.65 | 0.40 | 1.32 | 0.65 | 0.49 | 1.29 |
| 4.45 | 1.54 | 0.43 | 1.41 | 0.61 | 0.50 | 1.34 |
| 4.55 | 1.55 | 0.48 | 1.40 | 0.57 | 0.53 | 1.28 |
| 4.65 | 1.49 | 0.60 | 1.57 | 0.56 | 0.58 | 1.31 |
| 4.75 | 1.45 | 0.65 | 1.55 | 0.56 | 0.64 | 1.40 |
| 4.85 | 1.35 | 0.74 | 1.49 | 0.57 | 0.74 | 1.24 |
| 4.95 | 1.18 | 0.84 | 1.36 | 0.62 | 0.82 | 1.18 |
| 5.05 | 1.18 | 0.95 | 1.34 | 0.68 | 0.92 | 1.24 |
| 5.15 | 1.18 | 1.01 | 1.32 | 0.74 | 0.99 | 1.33 |
| 5.25 | 1.09 | 1.13 | 1.33 | 0.82 | 1.08 | 1.25 |
| 5.35 | 1.02 | 1.16 | 1.26 | 0.90 | 1.12 | 1.30 |
| 5.45 | 1.08 | 1.23 | 1.25 | 0.98 | 1.17 | 1.16 |
| 5.55 | 1.06 | 1.27 | 1.23 | 1.05 | 1.24 | 1.21 |
| 5.65 | 1.13 | 1.30 | 1.27 | 1.08 | 1.27 | 1.08 |
| 5.75 | 1.01 | 1.29 | 1.19 | 1.14 | 1.25 | 1.24 |
| 5.85 | 1.01 | 1.31 | 1.12 | 1.15 | 1.27 | 1.12 |
| 5.95 | 0.94 | 1.27 | 1.06 | 1.17 | 1.25 | 1.05 |

At 2060 K:

| r (Å) | Ge–Ge | Ge–Lu | Ge–Au | Lu–Lu | Lu–Au | Au–Au |
| --- | --- | --- | --- | --- | --- | --- |
| 2.25 | 0.05 | 0 | 0.01 | 0 | 0 | 0 |
| 2.35 | 0.03 | 0.03 | 0.11 | 0 | 0.03 | 0 |
| 2.45 | 0.07 | 0.24 | 0.21 | 0 | 0.26 | 0.03 |
| 2.55 | 0.26 | 0.82 | 0.40 | 0 | 0.93 | 0.16 |
| 2.65 | 0.19 | 1.87 | 0.50 | 0.02 | 1.98 | 0.33 |
| 2.75 | 0.36 | 2.85 | 0.62 | 0.11 | 2.85 | 0.42 |
| 2.85 | 0.25 | 3.38 | 0.54 | 0.30 | 3.28 | 0.64 |
| 2.95 | 0.12 | 3.42 | 0.49 | 0.63 | 3.18 | 0.53 |
| 3.05 | 0.23 | 3.03 | 0.52 | 1.10 | 2.79 | 0.65 |
| 3.15 | 0.25 | 2.47 | 0.47 | 1.67 | 2.25 | 0.68 |
| 3.25 | 0.33 | 1.92 | 0.39 | 2.10 | 1.80 | 0.60 |
| 3.35 | 0.35 | 1.49 | 0.48 | 2.32 | 1.44 | 0.53 |
| 3.45 | 0.38 | 1.19 | 0.42 | 2.34 | 1.15 | 0.62 |
| 3.55 | 0.40 | 0.96 | 0.56 | 2.27 | 0.96 | 0.55 |
| 3.65 | 0.63 | 0.76 | 0.57 | 2.04 | 0.84 | 0.64 |
| 3.75 | 0.78 | 0.67 | 0.58 | 1.76 | 0.68 | 0.62 |
| 3.85 | 0.87 | 0.53 | 0.63 | 1.49 | 0.62 | 0.71 |
| 3.95 | 1.03 | 0.48 | 0.79 | 1.26 | 0.59 | 0.95 |
| 4.05 | 0.99 | 0.43 | 0.87 | 1.05 | 0.54 | 0.89 |
| 4.15 | 1.18 | 0.44 | 1.13 | 0.90 | 0.50 | 0.92 |
| 4.25 | 1.24 | 0.41 | 1.14 | 0.81 | 0.51 | 1.16 |
| 4.35 | 1.35 | 0.43 | 1.41 | 0.71 | 0.51 | 1.14 |
| 4.45 | 1.42 | 0.48 | 1.42 | 0.65 | 0.53 | 1.19 |
| 4.55 | 1.44 | 0.52 | 1.41 | 0.60 | 0.58 | 1.26 |
| 4.65 | 1.44 | 0.60 | 1.45 | 0.60 | 0.58 | 1.34 |
| 4.75 | 1.31 | 0.65 | 1.48 | 0.58 | 0.64 | 1.31 |
| 4.85 | 1.32 | 0.73 | 1.42 | 0.61 | 0.72 | 1.21 |
| 4.95 | 1.30 | 0.84 | 1.38 | 0.64 | 0.80 | 1.36 |
| 5.05 | 1.23 | 0.94 | 1.34 | 0.69 | 0.92 | 1.14 |
| 5.15 | 1.15 | 0.99 | 1.36 | 0.74 | 1.00 | 1.30 |
| 5.25 | 1.11 | 1.09 | 1.28 | 0.82 | 1.06 | 1.18 |
| 5.35 | 1.15 | 1.16 | 1.28 | 0.89 | 1.08 | 1.23 |
| 5.45 | 1.17 | 1.22 | 1.29 | 0.95 | 1.15 | 1.20 |
| 5.55 | 1.08 | 1.20 | 1.26 | 1.02 | 1.23 | 1.08 |
| 5.65 | 1.15 | 1.26 | 1.26 | 1.06 | 1.21 | 1.12 |
| 5.75 | 1.15 | 1.26 | 1.12 | 1.09 | 1.26 | 1.02 |
| 5.85 | 1.07 | 1.29 | 1.13 | 1.13 | 1.25 | 1.07 |
| 5.95 | 0.96 | 1.27 | 1.05 | 1.13 | 1.24 | 0.97 |

At 2320 K:

| r (Å) | Ge–Ge | Ge–Lu | Ge–Au | Lu–Lu | Lu–Au | Au–Au |
| --- | --- | --- | --- | --- | --- | --- |
| 2.15 | 0.02 | 0 | 0.01 | 0 | 0 | 0 |
| 2.25 | 0.07 | 0 | 0.03 | 0 | 0 | 0 |
| 2.35 | 0.15 | 0.04 | 0.12 | 0 | 0.06 | 0.02 |
| 2.45 | 0.24 | 0.29 | 0.31 | 0 | 0.36 | 0.06 |
| 2.55 | 0.35 | 0.98 | 0.38 | 0.01 | 0.98 | 0.30 |
| 2.65 | 0.45 | 1.93 | 0.46 | 0.04 | 2.03 | 0.33 |
| 2.75 | 0.23 | 2.81 | 0.45 | 0.15 | 2.81 | 0.68 |
| 2.85 | 0.33 | 3.23 | 0.50 | 0.38 | 3.15 | 0.76 |
| 2.95 | 0.31 | 3.16 | 0.45 | 0.75 | 2.99 | 0.82 |
| 3.05 | 0.29 | 2.90 | 0.54 | 1.20 | 2.70 | 0.70 |
| 3.15 | 0.39 | 2.26 | 0.41 | 1.67 | 2.19 | 0.95 |
| 3.25 | 0.57 | 1.85 | 0.46 | 2.04 | 1.71 | 0.75 |
| 3.35 | 0.46 | 1.54 | 0.43 | 2.24 | 1.44 | 0.70 |
| 3.45 | 0.53 | 1.23 | 0.48 | 2.26 | 1.15 | 0.63 |
| 3.55 | 0.64 | 0.99 | 0.50 | 2.11 | 0.99 | 0.63 |
| 3.65 | 0.67 | 0.81 | 0.55 | 1.92 | 0.80 | 0.77 |
| 3.75 | 0.82 | 0.71 | 0.61 | 1.69 | 0.71 | 0.88 |
| 3.85 | 0.84 | 0.55 | 0.62 | 1.43 | 0.65 | 0.76 |
| 3.95 | 1.05 | 0.56 | 0.75 | 1.25 | 0.60 | 0.84 |
| 4.05 | 1.18 | 0.51 | 0.94 | 1.07 | 0.54 | 0.91 |
| 4.15 | 1.37 | 0.49 | 0.88 | 0.94 | 0.53 | 1.07 |
| 4.25 | 1.40 | 0.47 | 1.00 | 0.84 | 0.54 | 1.16 |
| 4.35 | 1.38 | 0.49 | 1.06 | 0.74 | 0.55 | 1.32 |
| 4.45 | 1.32 | 0.50 | 1.21 | 0.71 | 0.55 | 1.35 |
| 4.55 | 1.50 | 0.53 | 1.32 | 0.65 | 0.59 | 1.24 |
| 4.65 | 1.48 | 0.61 | 1.29 | 0.62 | 0.67 | 1.35 |
| 4.75 | 1.33 | 0.69 | 1.28 | 0.64 | 0.72 | 1.29 |
| 4.85 | 1.27 | 0.76 | 1.23 | 0.64 | 0.73 | 1.45 |
| 4.95 | 1.30 | 0.83 | 1.19 | 0.68 | 0.81 | 1.31 |
| 5.05 | 1.20 | 0.91 | 1.26 | 0.70 | 0.90 | 1.35 |
| 5.15 | 1.27 | 0.99 | 1.20 | 0.76 | 0.97 | 1.34 |
| 5.25 | 1.14 | 1.09 | 1.26 | 0.82 | 1.06 | 1.34 |
| 5.35 | 1.05 | 1.14 | 1.19 | 0.88 | 1.06 | 1.27 |
| 5.45 | 1.12 | 1.21 | 1.23 | 0.94 | 1.15 | 1.25 |
| 5.55 | 1.12 | 1.23 | 1.12 | 1.00 | 1.19 | 1.18 |
| 5.65 | 1.06 | 1.23 | 1.23 | 1.04 | 1.22 | 1.17 |
| 5.75 | 1.13 | 1.24 | 1.14 | 1.08 | 1.23 | 1.24 |
| 5.85 | 1.14 | 1.24 | 1.04 | 1.10 | 1.24 | 1.19 |
| 5.95 | 0.93 | 1.25 | 1.07 | 1.13 | 1.23 | 1.03 |

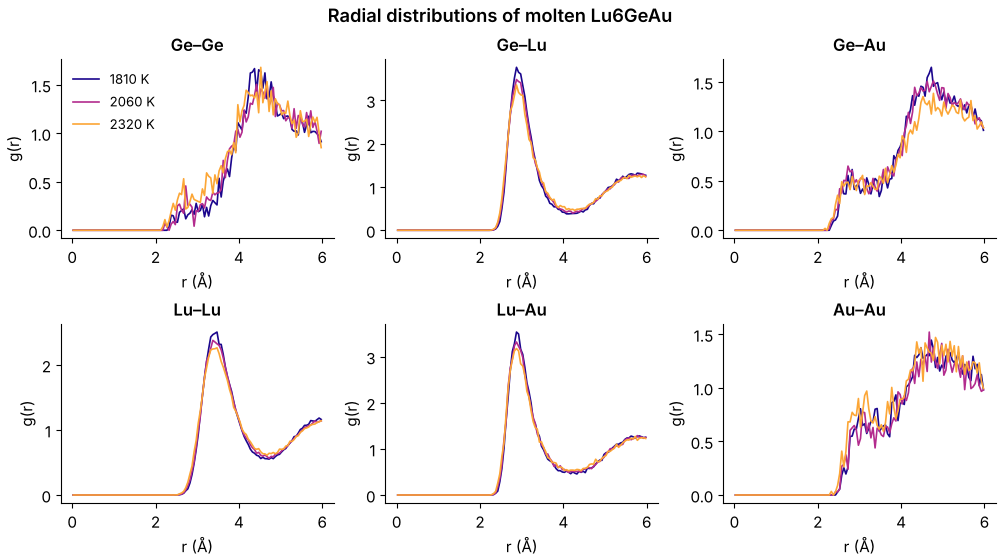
The radial distribution of each pair of elements in molten Lu6GeAu, at 1810, 2060 and 2320 K.

The number of neighbours is the integral of 4πr²ρ g(r) out to the minimum after the first peak, on the finer steps. A peak under 0.8 doesn't count, and a pair is left out unless g(r), smoothed, then falls to under 1 and under 0.6 of the peak within the range gathered.

| T (K) | Pair | Peak (Å) | Height | Minimum (Å) | Of the second round the first | Of the first round the second |
| --- | --- | --- | --- | --- | --- | --- |
| 1810 | Ge–Lu | 2.88 | 3.8 | 4.20 | 8.89 | 1.48 |
| 2060 | Ge–Lu | 2.88 | 3.5 | 4.25 | 8.86 | 1.48 |
| 2320 | Ge–Lu | 2.88 | 3.4 | 4.30 | 8.90 | 1.48 |
| 1810 | Lu–Lu | 3.48 | 2.5 | 4.75 | 11.37 | 11.37 |
| 2060 | Lu–Lu | 3.38 | 2.4 | 4.75 | 11.22 | 11.22 |
| 2320 | Lu–Lu | 3.48 | 2.3 | 4.70 | 10.86 | 10.86 |
| 1810 | Lu–Au | 2.88 | 3.5 | 4.30 | 1.52 | 9.12 |
| 2060 | Lu–Au | 2.88 | 3.3 | 4.20 | 1.45 | 8.71 |
| 2320 | Lu–Au | 2.88 | 3.2 | 4.15 | 1.39 | 8.35 |

## Diffusion

The mean squared displacement of Ge, in Å²:

| Time (ps) | 1810 K | 2060 K | 2320 K |
| --- | --- | --- | --- |
| 0.1 | 0.35 | 0.42 | 0.48 |
| 0.2 | 0.57 | 0.72 | 0.87 |
| 0.3 | 0.78 | 0.98 | 1.22 |
| 0.4 | 0.94 | 1.19 | 1.54 |
| 0.7 | 1.37 | 1.74 | 2.39 |
| 1.2 | 2.00 | 2.60 | 3.72 |
| 1.9 | 2.82 | 3.79 | 5.48 |
| 3.1 | 4.14 | 5.85 | 8.18 |
| 5.0 | 6.04 | 9.01 | 12.33 |
| 7.5 | 8.62 | 13.44 | 18.39 |
| 10.0 | 11.09 | 17.73 | 23.71 |
| 12.5 | 13.34 | 22.14 | 29.41 |
| 15.0 | 15.52 | 26.85 | 36.39 |
| 17.5 | 17.95 | 32.48 | 42.42 |
| 20.0 | 20.04 | 37.20 | 49.42 |

The mean squared displacement of Lu, in Å²:

| Time (ps) | 1810 K | 2060 K | 2320 K |
| --- | --- | --- | --- |
| 0.1 | 0.21 | 0.23 | 0.26 |
| 0.2 | 0.51 | 0.59 | 0.68 |
| 0.3 | 0.70 | 0.82 | 0.98 |
| 0.4 | 0.83 | 0.99 | 1.23 |
| 0.7 | 1.21 | 1.49 | 1.93 |
| 1.2 | 1.75 | 2.27 | 3.06 |
| 1.9 | 2.48 | 3.36 | 4.55 |
| 3.1 | 3.73 | 5.19 | 7.12 |
| 5.0 | 5.68 | 8.19 | 11.23 |
| 7.5 | 8.26 | 12.21 | 17.00 |
| 10.0 | 10.71 | 16.15 | 22.28 |
| 12.5 | 13.27 | 19.81 | 27.72 |
| 15.0 | 15.84 | 23.75 | 33.60 |
| 17.5 | 18.25 | 27.36 | 39.09 |
| 20.0 | 20.48 | 31.13 | 45.02 |

The mean squared displacement of Au, in Å²:

| Time (ps) | 1810 K | 2060 K | 2320 K |
| --- | --- | --- | --- |
| 0.1 | 0.19 | 0.21 | 0.24 |
| 0.2 | 0.51 | 0.58 | 0.66 |
| 0.3 | 0.78 | 0.91 | 1.05 |
| 0.4 | 1.01 | 1.18 | 1.40 |
| 0.7 | 1.52 | 1.85 | 2.29 |
| 1.2 | 2.28 | 2.85 | 3.73 |
| 1.9 | 3.29 | 4.26 | 5.69 |
| 3.1 | 5.03 | 6.39 | 9.17 |
| 5.0 | 7.48 | 9.72 | 14.74 |
| 7.5 | 10.56 | 14.13 | 22.08 |
| 10.0 | 13.53 | 17.98 | 28.13 |
| 12.5 | 16.83 | 22.69 | 34.36 |
| 15.0 | 20.18 | 27.51 | 41.00 |
| 17.5 | 23.26 | 31.55 | 47.27 |
| 20.0 | 27.13 | 35.90 | 52.94 |

D is a sixth of the slope between a tenth and four tenths of the run, with an error from resampling the atoms. The table has it in 10⁻⁵ cm²/s, which is a tenth of an Å²/ps.

| Element | 1810 K | 2060 K | 2320 K |
| --- | --- | --- | --- |
| Ge | 1.55 ± 0.16 | 3.13 ± 0.30 | 4.08 ± 0.41 |
| Lu | 1.65 ± 0.08 | 2.53 ± 0.11 | 3.72 ± 0.15 |
| Au | 2.16 ± 0.20 | 2.92 ± 0.39 | 4.22 ± 0.45 |

## Viscosity

The viscosity is V/kT times the integral of a shear stress's correlation with itself. Five independent shear stresses were followed, each in two halves of the run, and the error is the standard error of those ten. The table has the integral in mPa s against its upper limit.

| Limit (ps) | 1810 K | 2060 K | 2320 K |
| --- | --- | --- | --- |
| 0.2 | 3.42 ± 0.21 | 2.87 ± 0.17 | 2.64 ± 0.12 |
| 0.4 | 4.50 ± 0.38 | 3.93 ± 0.31 | 3.44 ± 0.17 |
| 0.6 | 5.11 ± 0.49 | 4.63 ± 0.44 | 3.79 ± 0.17 |
| 0.8 | 5.63 ± 0.57 | 4.97 ± 0.56 | 3.88 ± 0.24 |
| 1.0 | 6.04 ± 0.68 | 5.24 ± 0.69 | 3.84 ± 0.35 |
| 1.2 | 6.24 ± 0.81 | 5.33 ± 0.79 | 3.85 ± 0.47 |
| 1.4 | 6.41 ± 0.88 | 5.27 ± 0.90 | 3.78 ± 0.56 |
| 1.6 | 6.68 ± 1.00 | 5.25 ± 0.98 | 3.82 ± 0.58 |
| 1.8 | 7.01 ± 1.10 | 5.38 ± 1.00 | 3.85 ± 0.61 |
| 2.0 | 7.11 ± 1.22 | 5.67 ± 0.98 | 3.93 ± 0.58 |
| 2.2 | 7.08 ± 1.34 | 5.74 ± 0.99 | 3.97 ± 0.55 |
| 2.4 | 7.22 ± 1.46 | 5.67 ± 0.99 | 3.94 ± 0.56 |
| 2.6 | 7.51 ± 1.59 | 5.70 ± 1.07 | 4.00 ± 0.56 |
| 2.8 | 7.73 ± 1.72 | 5.74 ± 1.14 | 4.00 ± 0.54 |
| 3.0 | 8.06 ± 1.81 | 5.64 ± 1.24 | 3.95 ± 0.53 |
| 3.2 | 8.46 ± 1.91 | 5.52 ± 1.33 | 3.97 ± 0.52 |
| 3.4 | 8.78 ± 1.99 | 5.32 ± 1.36 | 3.95 ± 0.53 |
| 3.6 | 8.96 ± 2.09 | 5.33 ± 1.40 | 4.05 ± 0.53 |
| 3.8 | 9.06 ± 2.15 | 5.35 ± 1.40 | 4.03 ± 0.54 |
| 4.0 | 9.01 ± 2.19 | 5.49 ± 1.41 | 3.96 ± 0.57 |

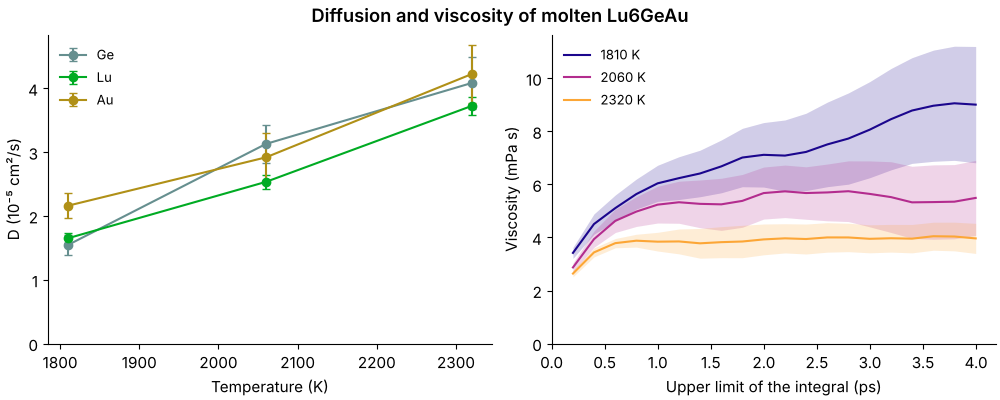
Each element's diffusion coefficient in molten Lu6GeAu against temperature (left), and the Green–Kubo integral of its shear stress with its standard error (right). Its noise grows with the limit, so a viscosity is read from the first stretch that rises by under 15%, if there is one, and leaves out any later drift.

Noise grows with the limit, so the value taken is the mean over the first stretch, from 0.6, 1, 1.4 or 2 ps to twice that, in which the integral rises by under 15%. Half that stretch's change is added to its error in quadrature. Failing such a stretch the last is used, and gives only a lower limit if the rise is larger than the error. At 1810 K it is 8.09 ± 2.01 mPa s, from 2 to 4 ps. At 2060 K it is 5.35 ± 0.92 mPa s, from 1 to 2 ps. At 2320 K it is 3.84 ± 0.31 mPa s, from 0.6 to 1.2 ps.
